# Growing a film: the amorphous limit and substrates: Cr2SnCl10, polymorph S2

The nominal charges in Cr2SnCl10 are Cr +3, Sn +4 and Cl -1.

Five copies of S1, of 104 atoms each, were melted in the learned potential at 2500 K, which is superheated and no melting point, and held there for 8 ps. Each liquid was relaxed as it stood, and also cooled from 1875 to 500 K at 43 K/ps and then relaxed.

To melt it, the crystal was expanded and heated in steps. The slowest element's mean square displacement in each step, as the median of the five, and then in each held liquid over its second half:
```
1200 K  0.53 Å²
1600 K  0.59 Å²
2000 K  1.87 Å²
2500 K  8.04 Å²
in the liquids: 16.0 16.6 18.5 21.2 25.1 Å²
```

Energies in meV/atom at 0 K. Strongest Bragg peak (S1 has 0.94; above 0.5 not counted as a glass). Share of the nominal anions bonded to another one.
```
melt  quench   E - E(S1)  V/V(S1)  Bragg peak  paired anions
   1  at once     +230.5     1.07        0.23           0.12
   2  at once     +226.1     1.05        0.15           0.10
   3  at once     +189.1     1.04        0.17           0.07
   4  at once     +198.1     1.03        0.14           0.10
   5  at once     +208.9     1.04        0.24           0.07
   1  cooled      +186.0     1.17        0.19           0.14
   2  cooled      +165.5     1.15        0.29           0.10
   3  cooled      +185.5     1.14        0.15           0.12
   4  cooled      +162.6     1.23        0.20           0.10
   5  cooled      +143.6     1.14        0.20           0.07
at once: 5 glasses, lowest +189.1, mean +210.5, standard deviation 17.7
cooled: 5 glasses, lowest +143.6, mean +168.6, standard deviation 17.7
```

The samples are small and were cooled in picoseconds, so a real amorphous film would lie lower, and the limit is an upper bound. The standard deviation is between melts, and leaves out the error of the potential. Only lattices were compared, with nothing calculated of the interface or of reactions at it. Matches in large cells often arise by chance. The glasses have more bonds between anions than the crystal, so they aren't quite the same compound in another arrangement.

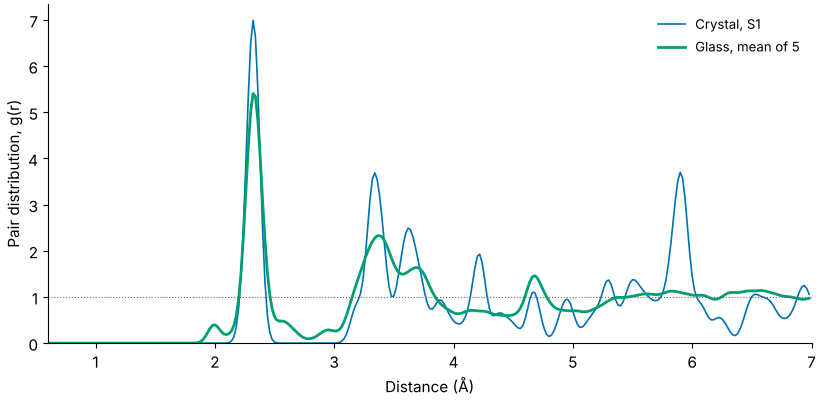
The pair distribution of all atoms in S1 and in the cooled glasses, broadened by 0.05 Å.

Each close polymorph's matches follow. Planes are indexed in the conventional cell on the first line, and a positive strain stretches the film.

```
S2: C2/c, a b c 24.323 10.254 11.901, angles 90.0 103.8 90.0, from DFT
substrate  face        film plane  cells, film:substrate  area (Å²)  film's strains (%)
Au         (1 1 1)     (1 0 0)                      1:16      116.6  -1.98 -2.48
substrates that match: 1 of 29
```

```
S5: P2_1, a b c 11.845 10.284 11.880, angles 90.0 90.4 90.0, from DFT
substrate  face        film plane  cells, film:substrate  area (Å²)  film's strains (%)
Au         (1 1 1)     (0 0 1)                      1:16      116.6  -2.03 -2.27
substrates that match: 1 of 29
```

```
S1: P2, a b c 5.919 10.289 11.767, angles 90.0 99.5 90.0, from DFT
substrate  face        film plane  cells, film:substrate  area (Å²)  film's strains (%)
Au         (1 1 1)     (0 0 1)                       1:8       58.3  -1.97 -2.32
MgO        (1 1 1)     (0 0 1)                       1:8       60.7  +0.02 -0.33
ZnO        (0 0 0 1)   (0 0 1)                      2:13      117.5  -1.60 -1.95
GaP        (1 1 1)     (0 0 1)                       2:9      115.3  -2.54 -2.88
Cu         (1 1 1)     (0 0 1)                      2:21      115.3  -2.54 -2.88
BaF2       (1 1 1)     (0 0 1)                       2:7      115.2  -2.56 -2.91
substrates that match: 7 of 29, the first 6 shown
```

```
S3: C2/c, a b c 24.380 10.254 11.903, angles 90.0 104.4 90.0, from DFT
substrate  face        film plane  cells, film:substrate  area (Å²)  film's strains (%)
Au         (1 1 1)     (1 0 0)                      1:16      116.6  -1.98 -2.50
substrates that match: 1 of 29
```

```
S13: C2/m, a b c 11.881 20.521 12.418, angles 90.0 108.9 90.0, from DFT
substrate  face        film plane  cells, film:substrate  area (Å²)  film's strains (%)
ZnO        (0 0 0 1)   (0 0 1)                      1:13      117.5  -1.68 -1.95
Au         (1 1 1)     (0 0 1)                      1:16      116.6  -2.05 -2.32
GaP        (1 1 1)     (0 0 1)                       1:9      115.3  -2.61 -2.88
Cu         (1 1 1)     (0 0 1)                      1:21      115.3  -2.61 -2.88
BaF2       (1 1 1)     (0 0 1)                       1:7      115.2  -2.64 -2.91
Si         (1 1 1)     (0 0 1)                       1:9      115.1  -2.70 -2.97
substrates that match: 6 of 29
```

```
S7: P1, a b c 11.843 11.866 12.900, angles 66.4 84.4 60.2, from DFT
substrate  face        film plane  cells, film:substrate  area (Å²)  film's strains (%)
ZnO        (0 0 0 1)   (0 0 1)                      1:13      117.5  -1.59 -2.10
Au         (1 1 1)     (0 0 1)                      1:16      116.6  -1.96 -2.47
substrates that match: 2 of 29
```

```
S12: P2_1/m, a b c 11.865 10.294 13.158, angles 90.0 116.2 90.0, from DFT
substrate  face        film plane  cells, film:substrate  area (Å²)  film's strains (%)
Au         (1 1 1)     (0 0 1)                      1:16      116.6  -2.19 -2.36
substrates that match: 1 of 29
```

```
S4: P1, a b c 5.925 10.276 11.699, angles 95.4 94.6 90.1, from DFT
substrate  face        film plane  cells, film:substrate  area (Å²)  film's strains (%)
Au         (1 1 1)     (0 0 1)                       1:8       58.3  -2.04 -2.23
MgO        (1 1 1)     (0 0 1)                       1:8       60.7  -0.05 -0.24
ZnO        (0 0 0 1)   (0 0 1)                      2:13      117.5  -1.68 -1.86
GaP        (1 1 1)     (0 0 1)                       2:9      115.3  -2.61 -2.79
Cu         (1 1 1)     (0 0 1)                      2:21      115.3  -2.61 -2.79
BaF2       (1 1 1)     (0 0 1)                       2:7      115.2  -2.63 -2.82
substrates that match: 7 of 29, the first 6 shown
```

```
S6: P1, a b c 5.924 10.294 23.230, angles 90.1 92.7 90.0, from DFT
substrate  face        film plane  cells, film:substrate  area (Å²)  film's strains (%)
Au         (1 1 1)     (0 0 1)                       1:8       58.3  -2.05 -2.37
MgO        (1 1 1)     (0 0 1)                       1:8       60.7  -0.06 -0.38
ZnO        (0 0 0 1)   (0 0 1)                      2:13      117.5  -1.68 -2.00
GaP        (1 1 1)     (0 0 1)                       2:9      115.3  -2.62 -2.93
Cu         (1 1 1)     (0 0 1)                      2:21      115.3  -2.62 -2.93
BaF2       (1 1 1)     (0 0 1)                       2:7      115.2  -2.64 -2.95
substrates that match: 6 of 29
```

```
S8: P1, a b c 5.917 10.295 23.161, angles 90.0 92.2 90.0, from DFT
substrate  face        film plane  cells, film:substrate  area (Å²)  film's strains (%)
Au         (1 1 1)     (0 0 1)                       1:8       58.3  -1.94 -2.37
MgO        (1 1 1)     (0 0 1)                       1:8       60.7  +0.06 -0.38
ZnO        (0 0 0 1)   (0 0 1)                      2:13      117.5  -1.57 -2.00
GaP        (1 1 1)     (0 0 1)                       2:9      115.3  -2.51 -2.94
Cu         (1 1 1)     (0 0 1)                      2:21      115.3  -2.51 -2.94
BaF2       (1 1 1)     (0 0 1)                       2:7      115.2  -2.53 -2.96
substrates that match: 6 of 29
```

Those substrates' conventional cells, in Å, as relaxed in r²SCAN+rVV10:
```
Au       Fm-3m     4.103 4.103 4.103
MgO      Fm-3m     4.187 4.187 4.187
ZnO      P6_3mc    3.231 3.231 5.201
GaP      F-43m     5.439 5.439 5.439
Cu       Fm-3m     3.561 3.561 3.561
BaF2     Fm-3m     6.166 6.166 6.166
Si       Fd-3m     5.434 5.434 5.434
```
